# Absorption with the atoms in motion: Rb3Li2Tl2Ag2Sb9O27, polymorph F1

The nominal charges in Rb3Li2Tl2Ag2Sb9O27 are Rb +1, Li +1, Tl +1, Ag +1, Sb +5 and O -2.

## Absorption with the atoms in motion, of Rb3Li2Tl2Ag2Sb9O27 in polymorph F1

Structure: F1-1 (P1), 45 atoms, which stands for 78% of the polymorph's weight at 300 K; these results are for that ordering alone

Displacing a supercell's atoms lets light drive transitions that the static crystal forbids, by momentum or by symmetry, and it shifts and smears the allowed ones. So the independent-particle spectrum of the main supercell of 45 atoms, from the calculation of the gap against temperature, is compared at rest and as displaced for 300 K. Each is VASP's, in r²SCAN+rVV10 at the held density, on a 4×4×3 mesh of 24 distinct wave vectors, with Gaussians of 0.1 eV. It is used up to 5.74 eV, within which the empty bands cover every transition. The density comes from one wave vector and the mesh need not have the crystal's symmetry, so directions that should be alike can differ a little.

### At rest

The least gap on the mesh is 1.7358 eV. VASP printed these diagonal components:

```
  frequency dependent IMAGINARY DIELECTRIC FUNCTION (independent particle, no local field effects) density-density
     E(ev)      X         Y         Z
    1.000000    0.000000    0.000000    0.000000
    1.100000    0.000000    0.000000    0.000000
    1.200000    0.000000    0.000000    0.000000
    1.300000    0.000000    0.000000    0.000000
    1.400000    0.000000    0.000000    0.000000
    1.500000    0.000099    0.000012    0.000017
    1.600000    0.004260    0.000829    0.000797
    1.700000    0.029762    0.011097    0.006184
    1.800000    0.046439    0.033210    0.010496
    1.900000    0.041384    0.054835    0.012238
    2.000000    0.123371    0.104693    0.015729
    2.100000    0.190859    0.173728    0.054313
    2.200000    0.227632    0.220058    0.153697
    2.300000    0.287051    0.347744    0.356887
    2.400000    0.579172    0.421239    0.614867
    2.500000    0.814718    0.539383    0.697630
    2.600000    0.871674    0.724806    0.825170
    2.700000    1.110626    1.017039    0.913894
    2.800000    0.930615    1.013876    0.666690
    2.900000    0.794534    0.906062    0.699502
    3.000000    0.736629    0.923430    0.893703
    3.100000    1.015789    1.266845    0.978390
    3.200000    1.282670    1.363856    1.156444
    3.300000    1.217553    1.173384    1.225911
    3.400000    1.064965    1.094978    1.423697
    3.500000    1.341839    1.394060    1.724749
    3.600000    1.577540    1.641457    1.644510
    3.700000    1.576777    1.777088    1.497659
    3.800000    1.442531    1.894238    1.484372
    3.900000    1.476539    1.701104    1.494423
    4.000000    1.486096    1.569839    1.400946
    4.100000    1.495468    1.498898    1.452119
    4.200000    1.664783    1.515554    1.551528
    4.300000    1.686795    1.559035    1.721585
    4.400000    1.566273    1.543409    1.630814
    4.500000    1.613606    1.623525    1.579434
    4.600000    1.768485    1.841364    1.602972
    4.700000    1.795526    1.797721    1.623467
    4.800000    1.779350    1.619296    1.644420
    4.900000    1.821046    1.633053    1.702138
    5.000000    1.922618    1.609936    1.809816
    5.100000    1.851416    1.611547    1.879655
    5.200000    1.783172    1.658639    1.876661
    5.300000    1.723793    1.702543    1.799833
    5.400000    1.856934    1.822070    1.789448
    5.500000    1.963932    1.923793    1.957850
    5.600000    1.938437    1.948176    2.118974
    5.700000    2.097066    2.107970    2.278439
```

### At 300 K, pattern 1, forward

The least gap on the mesh is 1.6805 eV. VASP printed these diagonal components:

```
  frequency dependent IMAGINARY DIELECTRIC FUNCTION (independent particle, no local field effects) density-density
     E(ev)      X         Y         Z
    1.000000    0.000000    0.000000    0.000000
    1.100000    0.000000    0.000000    0.000000
    1.200000    0.000000    0.000000    0.000000
    1.300000    0.000000    0.000000    0.000000
    1.400000    0.000008    0.000001    0.000002
    1.500000    0.001094    0.000098    0.000317
    1.600000    0.022338    0.003521    0.007213
    1.700000    0.099312    0.028346    0.032686
    1.800000    0.271855    0.082837    0.049555
    1.900000    0.475439    0.098728    0.088294
    2.000000    0.772993    0.156563    0.335242
    2.100000    1.098086    0.466234    0.866316
    2.200000    0.933237    0.496749    0.913218
    2.300000    0.947431    0.765312    0.770174
    2.400000    1.153234    1.418029    0.745690
    2.500000    1.085794    1.393286    0.808278
    2.600000    1.037202    1.091015    0.850563
    2.700000    0.917505    0.858649    0.795884
    2.800000    0.990499    0.916637    0.809881
    2.900000    0.976673    0.880850    0.987699
    3.000000    0.889214    0.921515    0.992335
    3.100000    0.873513    0.926794    0.950681
    3.200000    0.913946    0.986728    1.067850
    3.300000    1.044447    1.200758    1.025762
    3.400000    1.310326    1.407344    1.124132
    3.500000    1.391605    1.515496    1.360200
    3.600000    1.197203    1.558651    1.435542
    3.700000    1.227044    1.574589    1.475276
    3.800000    1.370092    1.636425    1.600347
    3.900000    1.516506    1.750679    1.752608
    4.000000    1.464232    1.601206    1.634970
    4.100000    1.590127    1.646668    1.634611
    4.200000    1.421096    1.586910    1.515620
    4.300000    1.290496    1.418337    1.504596
    4.400000    1.432681    1.442919    1.568616
    4.500000    1.500413    1.402449    1.527758
    4.600000    1.484192    1.445981    1.543785
    4.700000    1.559479    1.653778    1.749833
    4.800000    1.597720    1.786043    1.881678
    4.900000    1.570277    1.825904    1.871610
    5.000000    1.707772    1.857791    1.960404
    5.100000    1.757529    1.842376    2.048008
    5.200000    1.668690    1.800450    1.992405
    5.300000    1.619818    1.839607    2.057597
    5.400000    1.722172    1.954309    2.253799
    5.500000    1.807224    1.963673    2.259481
    5.600000    1.946158    2.020144    2.110071
    5.700000    2.032243    2.121588    2.121165
```

### At 300 K, pattern 1, reversed

The least gap on the mesh is 1.6672 eV. VASP printed these diagonal components:

```
  frequency dependent IMAGINARY DIELECTRIC FUNCTION (independent particle, no local field effects) density-density
     E(ev)      X         Y         Z
    1.000000    0.000000    0.000000    0.000000
    1.100000    0.000000    0.000000    0.000000
    1.200000    0.000000    0.000000    0.000000
    1.300000    0.000000    0.000000    0.000000
    1.400000    0.000005    0.000003    0.000003
    1.500000    0.000486    0.000409    0.000273
    1.600000    0.007134    0.009232    0.004760
    1.700000    0.024142    0.036750    0.023412
    1.800000    0.033248    0.062915    0.052065
    1.900000    0.051140    0.140835    0.092683
    2.000000    0.074057    0.244863    0.142602
    2.100000    0.166257    0.311146    0.164206
    2.200000    0.230892    0.416774    0.320412
    2.300000    0.407813    0.367363    0.534016
    2.400000    0.715888    0.476665    0.831022
    2.500000    0.848174    0.618120    0.821451
    2.600000    1.062450    0.689757    0.962466
    2.700000    0.887325    0.789134    0.737930
    2.800000    0.749209    1.142697    0.879116
    2.900000    0.808573    1.150826    1.169463
    3.000000    1.000000    1.221835    1.203753
    3.100000    1.073032    1.247312    1.163701
    3.200000    1.152630    1.208562    1.255102
    3.300000    1.340588    1.412835    1.419145
    3.400000    1.405893    1.557859    1.388630
    3.500000    1.584562    1.659525    1.324794
    3.600000    1.621912    1.770082    1.411264
    3.700000    1.484469    1.837730    1.585464
    3.800000    1.479234    1.666291    1.646263
    3.900000    1.485905    1.590308    1.471156
    4.000000    1.477657    1.593883    1.447152
    4.100000    1.594079    1.573144    1.586086
    4.200000    1.781754    1.495436    1.672814
    4.300000    1.838263    1.641612    1.577321
    4.400000    1.909178    1.670229    1.558735
    4.500000    2.053944    1.793094    1.658930
    4.600000    2.121229    1.806347    1.582027
    4.700000    2.060597    1.834992    1.646085
    4.800000    1.887784    1.835919    1.681216
    4.900000    1.749343    1.702627    1.794998
    5.000000    1.788247    1.669465    1.969395
    5.100000    1.995223    1.650160    2.025929
    5.200000    2.125572    1.718674    2.168403
    5.300000    2.191771    1.864542    2.142224
    5.400000    2.310935    1.979685    2.177114
    5.500000    2.318153    2.049297    2.145102
    5.600000    2.271403    2.046068    2.096279
    5.700000    2.351638    1.970700    1.942179
```

### At 300 K, pattern 2, forward

The least gap on the mesh is 1.8871 eV. VASP printed these diagonal components:

```
  frequency dependent IMAGINARY DIELECTRIC FUNCTION (independent particle, no local field effects) density-density
     E(ev)      X         Y         Z
    1.000000    0.000000    0.000000    0.000000
    1.100000    0.000000    0.000000    0.000000
    1.200000    0.000000    0.000000    0.000000
    1.300000    0.000000    0.000000    0.000000
    1.400000    0.000000    0.000000    0.000000
    1.500000    0.000000    0.000000    0.000000
    1.600000    0.000003    0.000000    0.000001
    1.700000    0.000535    0.000059    0.000118
    1.800000    0.011964    0.002667    0.002906
    1.900000    0.051284    0.026165    0.012318
    2.000000    0.163111    0.081749    0.036561
    2.100000    0.589506    0.191859    0.180732
    2.200000    0.900373    0.424287    0.369075
    2.300000    1.238018    0.862486    0.586679
    2.400000    1.409170    1.367544    0.851579
    2.500000    1.210101    1.447175    0.751414
    2.600000    1.331087    1.339598    0.682435
    2.700000    1.137957    1.153941    0.709772
    2.800000    0.922672    0.885575    0.649227
    2.900000    1.149524    0.959631    0.805464
    3.000000    1.361614    1.083794    1.076901
    3.100000    0.993873    1.057755    1.067522
    3.200000    1.095128    1.182814    1.117293
    3.300000    1.274296    1.262400    1.071328
    3.400000    1.272684    1.221659    1.036950
    3.500000    1.328743    1.367580    1.239989
    3.600000    1.347794    1.476611    1.320574
    3.700000    1.454410    1.481485    1.330537
    3.800000    1.545552    1.552025    1.609861
    3.900000    1.519730    1.577986    1.733010
    4.000000    1.729988    1.705706    1.680530
    4.100000    1.842713    1.862953    1.772907
    4.200000    1.527982    1.801177    1.735527
    4.300000    1.511180    1.803641    1.792481
    4.400000    1.620239    1.672792    1.770465
    4.500000    1.728802    1.702995    1.878684
    4.600000    1.795106    1.812802    1.971404
    4.700000    1.685756    1.764322    1.918116
    4.800000    1.571459    1.642393    1.883813
    4.900000    1.554337    1.725302    1.813218
    5.000000    1.590291    1.895798    1.858934
    5.100000    1.638472    2.013902    1.857492
    5.200000    1.665420    2.009852    1.844979
    5.300000    1.720644    2.048011    1.870571
    5.400000    2.001939    2.070452    1.927530
    5.500000    2.237969    1.964226    2.011959
    5.600000    2.145988    1.980500    2.071058
    5.700000    2.082180    1.995154    2.105352
```

### At 300 K, pattern 2, reversed

The least gap on the mesh is 1.5326 eV. VASP printed these diagonal components:

```
  frequency dependent IMAGINARY DIELECTRIC FUNCTION (independent particle, no local field effects) density-density
     E(ev)      X         Y         Z
    1.000000    0.000000    0.000000    0.000000
    1.100000    0.000000    0.000000    0.000000
    1.200000    0.000000    0.000000    0.000000
    1.300000    0.000110    0.000090    0.000028
    1.400000    0.005078    0.004379    0.001246
    1.500000    0.037505    0.036878    0.009925
    1.600000    0.050379    0.073956    0.026741
    1.700000    0.054955    0.098258    0.034838
    1.800000    0.099485    0.176051    0.050081
    1.900000    0.148232    0.217306    0.090996
    2.000000    0.203175    0.328369    0.122024
    2.100000    0.228944    0.343634    0.186861
    2.200000    0.313217    0.233218    0.353866
    2.300000    0.532128    0.375506    0.693172
    2.400000    0.695297    0.580591    0.807262
    2.500000    0.678586    0.683553    0.916008
    2.600000    0.640707    0.778962    0.973105
    2.700000    0.625734    0.833866    0.982884
    2.800000    0.780149    0.956848    1.055327
    2.900000    0.939755    1.136554    1.188091
    3.000000    1.116716    1.332452    1.319660
    3.100000    1.280257    1.409390    1.461168
    3.200000    1.404602    1.279761    1.626659
    3.300000    1.318922    1.274717    1.567529
    3.400000    1.366797    1.512755    1.547087
    3.500000    1.303156    1.526985    1.373575
    3.600000    1.235288    1.509246    1.293826
    3.700000    1.326976    1.641255    1.380695
    3.800000    1.400068    1.679005    1.410531
    3.900000    1.474450    1.639595    1.523848
    4.000000    1.552851    1.469759    1.431299
    4.100000    1.593995    1.414796    1.447954
    4.200000    1.598030    1.583353    1.545479
    4.300000    1.773758    1.602093    1.578310
    4.400000    1.800236    1.534476    1.656170
    4.500000    1.812024    1.523238    1.612906
    4.600000    1.877239    1.546324    1.507161
    4.700000    2.037978    1.690552    1.572794
    4.800000    2.101873    1.803464    1.736912
    4.900000    2.007687    1.826168    1.856924
    5.000000    1.880516    1.764945    1.944178
    5.100000    1.869101    1.696067    1.851426
    5.200000    2.063344    1.698605    1.921518
    5.300000    2.170066    1.806450    2.037130
    5.400000    2.270048    1.928667    2.108275
    5.500000    2.351767    2.041444    2.199640
    5.600000    2.290235    2.163939    2.245021
    5.700000    2.215907    2.259892    2.296136
```

### The onset and the weight

VASP's data file has the same curves more finely. Averaged over the three directions, over steps of 0.02 eV, and over each pair of arrangements, they are:

```
E (eV), at rest, pattern 1, pattern 2
1.32 0.0000 0.0000 0.0001
1.34 0.0000 0.0000 0.0002
1.36 0.0000 0.0000 0.0005
1.38 0.0000 0.0000 0.0010
1.40 0.0000 0.0000 0.0018
1.42 0.0000 0.0000 0.0031
1.44 0.0000 0.0000 0.0050
1.46 0.0000 0.0001 0.0076
1.48 0.0000 0.0002 0.0107
1.50 0.0000 0.0005 0.0141
1.52 0.0001 0.0010 0.0174
1.54 0.0003 0.0019 0.0204
1.56 0.0005 0.0034 0.0228
1.58 0.0011 0.0057 0.0243
1.60 0.0020 0.0091 0.0252
1.62 0.0034 0.0136 0.0256
1.64 0.0055 0.0192 0.0261
1.66 0.0083 0.0257 0.0270
1.68 0.0118 0.0330 0.0288
1.70 0.0157 0.0408 0.0315
1.72 0.0197 0.0493 0.0353
1.74 0.0235 0.0585 0.0401
1.76 0.0266 0.0687 0.0455
1.78 0.0288 0.0800 0.0512
1.80 0.0300 0.0921 0.0572
1.82 0.0305 0.1046 0.0633
1.84 0.0307 0.1171 0.0695
1.86 0.0313 0.1297 0.0761
1.88 0.0329 0.1430 0.0832
1.90 0.0363 0.1580 0.0911
1.92 0.0418 0.1762 0.1003
1.94 0.0494 0.1981 0.1111
1.96 0.0590 0.2241 0.1237
1.98 0.0699 0.2540 0.1386
2.00 0.0813 0.2880 0.1560
2.02 0.0927 0.3265 0.1764
2.04 0.1040 0.3697 0.2000
2.06 0.1154 0.4172 0.2267
2.08 0.1272 0.4660 0.2561
2.10 0.1396 0.5114 0.2869
2.12 0.1524 0.5476 0.3177
2.14 0.1648 0.5694 0.3472
2.16 0.1767 0.5750 0.3752
2.18 0.1883 0.5670 0.4027
2.20 0.2006 0.5520 0.4327
2.22 0.2156 0.5390 0.4690
2.24 0.2353 0.5367 0.5149
2.26 0.2611 0.5511 0.5725
2.28 0.2933 0.5840 0.6406
2.30 0.3308 0.6327 0.7146
2.32 0.3718 0.6913 0.7876
2.34 0.4143 0.7525 0.8520
2.36 0.4567 0.8092 0.9019
2.38 0.4983 0.8557 0.9345
2.40 0.5383 0.8893 0.9512
2.42 0.5760 0.9099 0.9561
2.44 0.6103 0.9201 0.9545
2.46 0.6399 0.9238 0.9510
2.48 0.6642 0.9258 0.9485
2.50 0.6837 0.9294 0.9479
2.52 0.7006 0.9362 0.9492
2.54 0.7181 0.9451 0.9515
2.56 0.7399 0.9528 0.9542
2.58 0.7693 0.9550 0.9565
2.60 0.8078 0.9482 0.9575
2.62 0.8545 0.9311 0.9561
2.64 0.9056 0.9054 0.9509
2.66 0.9542 0.8759 0.9408
2.68 0.9922 0.8494 0.9258
2.70 1.0124 0.8319 0.9073
2.72 1.0111 0.8278 0.8885
2.74 0.9891 0.8376 0.8732
2.76 0.9526 0.8588 0.8648
2.78 0.9103 0.8862 0.8655
2.80 0.8710 0.9144 0.8755
2.82 0.8404 0.9393 0.8939
2.84 0.8202 0.9589 0.9194
2.86 0.8087 0.9737 0.9510
2.88 0.8029 0.9853 0.9881
2.90 0.8002 0.9957 1.0301
2.92 0.8000 1.0060 1.0753
2.94 0.8035 1.0162 1.1206
2.96 0.8122 1.0256 1.1616
2.98 0.8279 1.0330 1.1938
3.00 0.8518 1.0380 1.2144
3.02 0.8843 1.0404 1.2229
3.04 0.9255 1.0408 1.2219
3.06 0.9746 1.0401 1.2164
3.08 1.0295 1.0393 1.2116
3.10 1.0869 1.0393 1.2121
3.12 1.1422 1.0416 1.2198
3.14 1.1908 1.0477 1.2340
3.16 1.2288 1.0589 1.2519
3.18 1.2543 1.0757 1.2696
3.20 1.2669 1.0977 1.2840
3.22 1.2683 1.1238 1.2934
3.24 1.2606 1.1524 1.2974
3.26 1.2460 1.1821 1.2976
3.28 1.2269 1.2116 1.2960
3.30 1.2057 1.2405 1.2950
3.32 1.1854 1.2682 1.2962
3.34 1.1701 1.2943 1.3003
3.36 1.1641 1.3189 1.3073
3.38 1.1716 1.3424 1.3164
3.40 1.1956 1.3657 1.3263
3.42 1.2365 1.3895 1.3361
3.44 1.2918 1.4137 1.3447
3.46 1.3564 1.4370 1.3513
3.48 1.4235 1.4572 1.3553
3.50 1.4862 1.4723 1.3565
3.52 1.5388 1.4817 1.3557
3.54 1.5779 1.4865 1.3541
3.56 1.6031 1.4893 1.3539
3.58 1.6163 1.4930 1.3570
3.60 1.6209 1.4993 1.3641
3.62 1.6206 1.5082 1.3753
3.64 1.6188 1.5178 1.3893
3.66 1.6173 1.5256 1.4047
3.68 1.6169 1.5298 1.4202
3.70 1.6172 1.5307 1.4359
3.72 1.6173 1.5303 1.4524
3.74 1.6165 1.5318 1.4705
3.76 1.6145 1.5380 1.4905
3.78 1.6113 1.5499 1.5117
3.80 1.6070 1.5665 1.5327
3.82 1.6013 1.5845 1.5514
3.84 1.5937 1.5995 1.5660
3.86 1.5839 1.6073 1.5751
3.88 1.5717 1.6054 1.5787
3.90 1.5573 1.5941 1.5780
3.92 1.5416 1.5764 1.5751
3.94 1.5257 1.5572 1.5731
3.96 1.5106 1.5420 1.5748
3.98 1.4970 1.5348 1.5821
4.00 1.4858 1.5370 1.5953
4.02 1.4774 1.5475 1.6126
4.04 1.4723 1.5630 1.6307
4.06 1.4713 1.5796 1.6457
4.08 1.4746 1.5940 1.6543
4.10 1.4824 1.6038 1.6555
4.12 1.4946 1.6080 1.6502
4.14 1.5107 1.6067 1.6416
4.16 1.5304 1.6005 1.6338
4.18 1.5529 1.5907 1.6301
4.20 1.5773 1.5789 1.6323
4.22 1.6021 1.5670 1.6400
4.24 1.6250 1.5566 1.6510
4.26 1.6431 1.5491 1.6623
4.28 1.6537 1.5452 1.6714
4.30 1.6552 1.5454 1.6767
4.32 1.6477 1.5497 1.6783
4.34 1.6329 1.5578 1.6775
4.36 1.6143 1.5691 1.6758
4.38 1.5956 1.5825 1.6749
4.40 1.5806 1.5971 1.6759
4.42 1.5714 1.6117 1.6792
4.44 1.5696 1.6256 1.6847
4.46 1.5750 1.6380 1.6921
4.48 1.5874 1.6482 1.7006
4.50 1.6058 1.6559 1.7098
4.52 1.6294 1.6606 1.7191
4.54 1.6566 1.6624 1.7283
4.56 1.6854 1.6623 1.7369
4.58 1.7133 1.6621 1.7448
4.60 1.7372 1.6642 1.7516
4.62 1.7541 1.6711 1.7574
4.64 1.7623 1.6842 1.7625
4.66 1.7614 1.7034 1.7675
4.68 1.7527 1.7267 1.7727
4.70 1.7388 1.7506 1.7782
4.72 1.7226 1.7709 1.7835
4.74 1.7071 1.7844 1.7877
4.76 1.6944 1.7895 1.7902
4.78 1.6856 1.7867 1.7908
4.80 1.6813 1.7782 1.7900
4.82 1.6816 1.7674 1.7887
4.84 1.6862 1.7573 1.7882
4.86 1.6945 1.7506 1.7892
4.88 1.7057 1.7489 1.7923
4.90 1.7188 1.7528 1.7974
4.92 1.7330 1.7620 1.8037
4.94 1.7471 1.7754 1.8105
4.96 1.7604 1.7916 1.8164
4.98 1.7718 1.8088 1.8205
5.00 1.7806 1.8254 1.8223
5.02 1.7861 1.8406 1.8220
5.04 1.7882 1.8539 1.8204
5.06 1.7873 1.8658 1.8190
5.08 1.7844 1.8765 1.8189
5.10 1.7809 1.8865 1.8213
5.12 1.7780 1.8954 1.8264
5.14 1.7763 1.9029 1.8342
5.16 1.7757 1.9082 1.8441
5.18 1.7750 1.9112 1.8554
5.20 1.7726 1.9123 1.8673
5.22 1.7677 1.9132 1.8797
5.24 1.7603 1.9158 1.8928
5.26 1.7518 1.9225 1.9072
5.28 1.7450 1.9348 1.9236
5.30 1.7424 1.9529 1.9423
5.32 1.7462 1.9758 1.9631
5.34 1.7570 2.0013 1.9853
5.36 1.7743 2.0264 2.0079
5.38 1.7968 2.0486 2.0299
5.40 1.8229 2.0660 2.0511
5.42 1.8510 2.0781 2.0711
5.44 1.8793 2.0854 2.0899
5.46 1.9060 2.0892 2.1072
5.48 1.9294 2.0905 2.1222
5.50 1.9482 2.0904 2.1343
5.52 1.9621 2.0894 2.1429
5.54 1.9719 2.0877 2.1479
5.56 1.9800 2.0855 2.1500
5.58 1.9890 2.0834 2.1502
5.60 2.0023 2.0818 2.1495
5.62 2.0220 2.0812 2.1490
5.64 2.0491 2.0817 2.1495
5.66 2.0832 2.0833 2.1513
5.68 2.1217 2.0860 2.1547
5.70 2.1609 2.0901 2.1592
```

Each is summed from zero, a row standing for 0.01 eV on either side, and the table gives the photon energy by which the area reaches each value. Areas are used since the mesh leaves spikes in the curve itself.

| Area under ε₂ from zero (eV) | Reached at rest by (eV) | At 300 K, pattern 1 (eV) | At 300 K, pattern 2 (eV) | Shift (meV) |
| --- | --- | --- | --- | --- |
| 0.01 | 1.973 | 1.809 | 1.802 | −168 ± 3 |
| 0.03 | 2.146 | 1.947 | 2.005 | −170 ± 29 |
| 0.1 | 2.383 | 2.132 | 2.229 | −202 ± 48 |
| 0.3 | 2.663 | 2.431 | 2.475 | −210 ± 22 |
| 1 | 3.354 | 3.162 | 3.157 | −195 ± 2 |
| 3 | 4.640 | 4.505 | 4.490 | −142 ± 7 |

The area in each window, in eV, shows how the motion changes the absorption there.

| Window (eV) | At rest | At 300 K |
| --- | --- | --- |
| 1.0 to 1.5 | 0.0000 | 0.0004 ± 0.0004 |
| 1.5 to 2.0 | 0.0120 | 0.0357 ± 0.0073 |
| 2.0 to 2.5 | 0.1590 | 0.3075 ± 0.0131 |
| 2.5 to 3.0 | 0.4254 | 0.4761 ± 0.0086 |
| 3.0 to 3.5 | 0.5911 | 0.6202 ± 0.0207 |
| 3.5 to 4.0 | 0.7917 | 0.7538 ± 0.0159 |
| 4.0 to 4.5 | 0.7829 | 0.8109 ± 0.0187 |
| 4.5 to 5.0 | 0.8575 | 0.8785 ± 0.0102 |
| 5.0 to 5.5 | 0.8980 | 0.9719 ± 0.0063 |

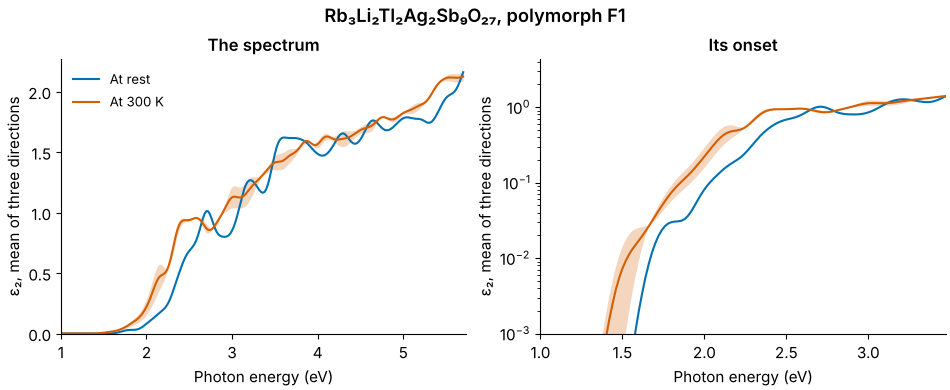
The imaginary part of the permittivity in a supercell of 45 atoms, at rest and displaced as at 300 K, on a linear and a logarithmic scale. The shading spans the two pairs of arrangements. Both curves have the same Gaussian smearing of 0.1 eV.

### Limits

The mesh's least gap at rest is 1.74 eV, against 1.62 eV at the wave vectors where the gap's shift is followed. A mesh this coarse can leave false peaks in either curve, and no finer one was tried.

The smallest areas can follow the smearing's tail and each arrangement's outermost levels, whose least gaps on the mesh are 1.68, 1.67, 1.89 and 1.53 eV. Those depend on the supercell's size, so these shifts aren't the gap's.

Electrons and holes don't interact, the gap is that of r²SCAN+rVV10, and spin–orbit coupling, thermal expansion and polar waves longer than the supercell are left out.

The bars are half the difference between two pairs of arrangements, and at least one in the last digit. They cover sampling alone, and two pairs can agree by chance.

The displacements are those of PET-MAD's harmonic phonons, and DFT's restoring work on them is 1.00 times the harmonic one.

### Wall time and hardware

VASP, r²SCAN+rVV10, self-consistent density and optical spectrum of a supercell of 45 atoms: a median of 15 min of wall time each (15 to 31 over 5 runs, to the nearest minute), on 60 virtual x86-64 CPUs of shared hosts, with one rank on each or on every other one
